# Isotope shifts of the vibrations: Mn3Sn2SO9, polymorph S1

The nominal charges in Mn3Sn2SO9 are Mn +4, Sn +4, S -2 and O -2.

The modes are from r²SCAN+rVV10 with a Hubbard U of 3.07 eV on Mn, in our DFT code. The log of the vibrations tells of the spins and the U.

Changing an isotope changes the masses and leaves the force constants alone, so the shifts show which atoms each line belongs to. The dynamical matrix was built again from the force constants that were calculated for the vibrations at Γ, with each of the elements below in turn given another mass, and modes were paired by the overlap of their eigenvectors. A star marks a pair whose squared overlap is under 0.7, where the new mass mixes neighbouring modes and the shift means little. The masses are physical constants.

| Element | Usual mass (amu) | Substituted mass (amu) |
| --- | --- | --- |
| O | 15.999 | 17.999 |
| S | 32.060 | 33.968 |
| Sn | 118.710 | 123.905 |

| cm⁻¹ | Symmetry | O's share (%), and shift with ¹⁸O (cm⁻¹) | S's share (%), and shift with ³⁴S (cm⁻¹) | Sn's share (%), and shift with ¹²⁴Sn (cm⁻¹) |
| --- | --- | --- | --- | --- |
| 75.7 | B | 16, -0.78 | 1, -0.03 | 38, -0.62 |
| 82.3 | B | 29, -1.48 | 8, -0.21 | 11, -0.20 |
| 89.5 | A | 36, -2.01 | 14, -0.37 | 28, -0.57 |
| 96.0 | B | 34, -2.06 | 4, -0.10 | 27, -0.58 |
| 97.2 | A | 14, -0.81 | 4, -0.10 | 26, -0.55 |
| 110.0 | B | 62, -3.98 | 21, -0.67 | 7, -0.16 |
| 113.1 | A | 23, -1.59 | 7, -0.22 | 18, -0.46 |
| 117.4 | B | 26, -1.81 | 7, -0.25 | 24, -0.62 |
| 125.8 | B | 13, -1.01 | 6, -0.21 | 34, -0.89 |
| 128.9 | A | 20, -1.72 | 3, -0.10 | 42, -1.19 |
| 131.5 | A | 16, -1.40 | 5, -0.20 | 11, -0.31 |
| 133.6 | B | 30, -2.37 | 6, -0.25 | 27, -0.79 |
| 142.2 | A | 11, -0.98 | 4, -0.17 | 20, -0.63 |
| 146.5 | A | 44, -3.83 | 12, -0.49 | 6, -0.19 |
| 151.2 | B | 19, -1.89 | 2, -0.09 | 20, -0.65 |
| 155.5 | A | 38, -3.67 | 5, -0.23 | 16, -0.52 |
| 158.6 | B | 20, -2.11 | 4, -0.17 | 32, -1.12 |
| 165.7 | A | 30, -2.66 | 9, -0.45 | 23, -0.79 |
| 169.5 | B | 39, -3.80 | 2, -0.12 | 14, -0.51 |
| 173.9 | A | 18, -1.90 | 4, -0.20 | 21, -0.81 |
| 182.1 | A | 17, -1.94 | 2, -0.11 | 40, -1.61 |
| 188.5 | B | 22, -2.99 | 2, -0.10 | 27, -1.06 |
| 194.7 | A | 21, -2.66 | 8, -0.47 | 37, -1.48 |
| 202.8 | B | 42, -4.90 | 1, -0.05 | 17, -0.75 |
| 210.1 | A | 29, -3.77 | 3, -0.18 | 14, -0.63 |
| 210.6 | B | 24, -3.13 | 1, -0.05 | 26, -1.18 |
| 212.8 | B | 27, -3.59 | 4, -0.26 | 13, -0.59 |
| 224.0 | B | 56, -6.84 | 7, -0.49 | 9, -0.40 |
| 224.7 | A | 56, -7.61 | 6, -0.42 | 19, -0.92 |
| 230.8 | A | 29, -4.60 | 4, -0.27 | 18, -0.86 |
| 233.3 | B | 45, -7.08 | 8, -0.54 | 12, -0.61 |
| 239.9 | A | 51, -8.48 | 3, -0.20 | 32, -1.79 |
| 242.2 | B | 62, -8.00 | 10, -0.75 | 6, -0.31 |
| 247.7 | A | 51, -5.82 | 9, -0.76 | 18, -0.82 |
| 252.8 | B | 41, -5.65 | 7, -0.53 | 12, -0.64 |
| 253.1 | A | 39, -5.53 | 15, -1.01 | 13, -0.60 |
| 274.5 | A | 71, -11.18 | 2, -0.15 | 6, -0.40 |
| 276.8 | B | 56, -9.11 | 8, -0.65 | 15, -1.10 |
| 280.7 | A | 49, -7.97 | 5, -0.36 | 26, -1.54 |
| 283.1 | B | 28, -7.96* | 0, -0.04 | 56, -3.32 |
| 292.2 | B | 68, -7.91* | 3, -0.27 | 16, -0.75 |
| 302.4 | A | 44, -7.68 | 3, -0.28 | 20, -1.25 |
| 304.4 | B | 79, -13.55 | 3, -0.24 | 4, -0.25 |
| 308.0 | B | 76, -12.89 | 5, -0.44 | 1, -0.05 |
| 316.1 | A | 72, -13.62 | 2, -0.24 | 9, -0.60 |
| 318.4 | A | 69, -11.52 | 3, -0.25 | 13, -0.86 |
| 335.4 | B | 89, -17.05 | 6, -0.55 | 2, -0.15 |
| 343.0 | B | 87, -17.03 | 2, -0.20 | 7, -0.50 |
| 349.5 | A | 81, -15.75 | 4, -0.35 | 8, -0.56 |
| 373.7 | A | 81, -17.26 | 0, -0.04 | 14, -1.08 |
| 378.3 | B | 88, -18.97 | 1, -0.11 | 8, -0.63 |
| 385.9 | A | 94, -20.54 | 2, -0.23 | 1, -0.10 |
| 401.2 | A | 91, -20.62 | 0, -0.05 | 7, -0.57 |
| 401.5 | B | 90, -20.56 | 1, -0.13 | 4, -0.36 |
| 420.5 | B | 93, -22.26 | 2, -0.28 | 4, -0.35 |
| 423.3 | A | 90, -21.71 | 2, -0.20 | 6, -0.51 |
| 432.1 | B | 94, -23.21 | 1, -0.11 | 4, -0.34 |
| 438.6 | A | 96, -23.94 | 0, -0.01 | 3, -0.25 |
| 478.8 | A | 84, -22.96 | 3, -0.44 | 11, -1.13 |
| 485.9 | B | 95, -26.48 | 2, -0.25 | 2, -0.18 |
| 498.8 | A | 86, -25.28 | 12, -1.78 | 1, -0.11 |
| 501.4 | B | 92, -26.71 | 2, -0.44 | 4, -0.46 |
| 504.4 | A | 97, -27.41 | 2, -0.24 | 0, -0.04 |
| 506.7 | B | 89, -25.65 | 8, -1.08 | 2, -0.27 |
| 513.7 | B | 92, -27.13 | 7, -0.94 | 1, -0.08 |
| 518.5 | A | 92, -27.47 | 7, -0.99 | 1, -0.06 |
| 520.0 | B | 87, -25.88 | 4, -0.56 | 9, -0.92 |
| 547.5 | B | 97, -30.19 | 1, -0.17 | 2, -0.24 |
| 551.9 | A | 94, -29.66 | 0, -0.06 | 5, -0.58 |
| 559.3 | A | 91, -29.16 | 3, -0.43 | 6, -0.66 |
| 564.4 | B | 91, -29.45 | 1, -0.12 | 7, -0.85 |
| 564.6 | A | 86, -27.54 | 3, -0.51 | 11, -1.26 |
| 592.0 | B | 93, -31.49 | 3, -0.57 | 4, -0.44 |
| 602.0 | A | 96, -33.13 | 1, -0.22 | 2, -0.25 |
| 611.5 | A | 88, -31.82 | 11, -2.35 | 1, -0.10 |
| 612.4 | B | 77, -28.34 | 20, -3.65 | 2, -0.22 |
| 621.9 | A | 82, -28.01 | 14, -2.08 | 3, -0.37 |
| 626.2 | B | 90, -31.27 | 6, -0.93 | 3, -0.35 |
| 642.0 | B | 95, -34.54 | 1, -0.23 | 1, -0.18 |
| 651.5 | A | 95, -35.35 | 1, -0.16 | 3, -0.43 |
| 694.1 | B | 94, -37.24 | 2, -0.42 | 3, -0.48 |
| 795.1 | A | 65, -28.81 | 34, -7.67 | 1, -0.09 |
| 810.4 | B | 64, -28.99 | 35, -7.94 | 0, -0.07 |
| 861.5 | B | 68, -32.86 | 32, -7.71 | 0, 0.00 |
| 877.9 | A | 67, -32.87 | 33, -8.16 | 0, -0.02 |
| 1013.8 | A | 69, -39.15 | 31, -8.83 | 0, -0.01 |
| 1022.2 | B | 68, -39.28 | 32, -9.02 | 0, 0.00 |

For a small change of mass, or a mode that the element dominates, and unless the mode mixes with a near one of its own symmetry, a shift is close to ω[√(1 − s(1 − m/m′)) − 1], where m and m′ are the two masses and s is the element's share of the kinetic energy. That is exact for a diatomic molecule, and for any mode to first order in the change of mass. For the mode at 1022 cm⁻¹ (B) with ¹⁸O that is 1022.2 × [√(1 − 0.684 × 0.1111) − 1] = -39.61 cm⁻¹, against -39.28 from the whole matrix. The shifts are harmonic, and leave out the change of volume and the disorder of a mixture of isotopes.

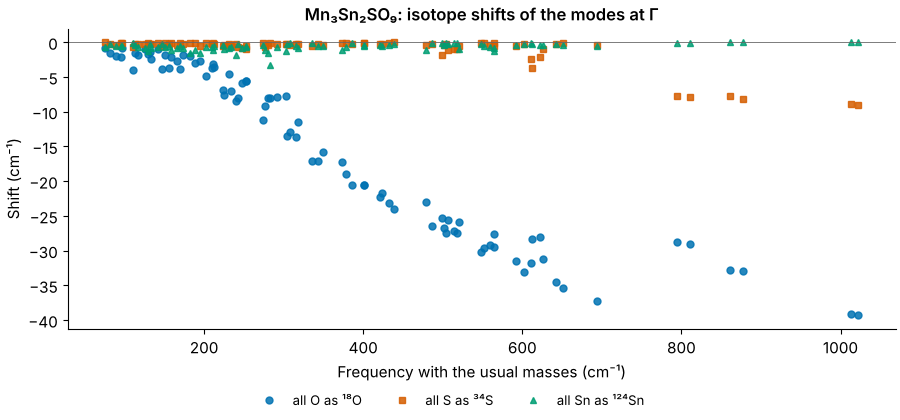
How far each real mode at Γ of polymorph S1 of Mn3Sn2SO9 moves when all atoms of one element are given another isotope's mass.
